# Isotope shifts of the vibrations: Zn4Cu5Si2, polymorph F1

Zn4Cu5Si2 is treated as an alloy, with no charges.

The state of this polymorph that was run is F1-1.

The modes are from r²SCAN+rVV10, in our DFT code. The log of the vibrations tells of the occupations.

Changing an isotope changes the masses and leaves the force constants alone, so the shifts show which atoms each line belongs to. The dynamical matrix was built again from the force constants that were calculated for the vibrations at Γ, with each of the elements below in turn given another mass, and modes were paired by the overlap of their eigenvectors. A star marks a pair whose squared overlap is under 0.7, where the new mass mixes neighbouring modes and the shift means little. The masses are physical constants.

| Element | Usual mass (amu) | Substituted mass (amu) |
| --- | --- | --- |
| Si | 28.085 | 29.974 |
| Cu | 63.546 | 64.928 |
| Zn | 65.380 | 67.925 |

| cm⁻¹ | Symmetry | Si's share (%), and shift with ³⁰Si (cm⁻¹) | Cu's share (%), and shift with ⁶⁵Cu (cm⁻¹) | Zn's share (%), and shift with ⁶⁸Zn (cm⁻¹) |
| --- | --- | --- | --- | --- |
| 41.9 | Ag | 8, -0.11 | 40, -0.18 | 52, -0.42 |
| 65.0 | Bg | 1, -0.02 | 48, -0.34 | 51, -0.64 |
| 66.2 | Bu | 3, -0.06 | 43, -0.31 | 54, -0.69 |
| 81.9 | Ag | 2, -0.06 | 71, -0.63 | 26, -0.42 |
| 90.8 | Bg | 6, -0.19 | 40, -0.39 | 54, -0.96 |
| 91.0 | Au | 2, -0.07 | 43, -0.43 | 55, -0.96 |
| 92.6 | Bu | 2, -0.05 | 38, -0.38 | 60, -1.08 |
| 97.6 | Au | 0, -0.01 | 58, -0.62 | 42, -0.80 |
| 100.1 | Bg | 6, -0.20 | 36, -0.39 | 58, -1.11 |
| 102.5 | Bu | 3, -0.10 | 23, -0.25 | 75, -1.46 |
| 103.2 | Ag | 4, -0.14 | 41, -0.46 | 55, -1.12 |
| 107.2 | Ag | 6, -0.20 | 32, -0.38 | 63, -1.32 |
| 107.4 | Au | 9, -0.34 | 73, -0.84 | 18, -0.35 |
| 114.3 | Ag | 1, -0.04 | 48, -0.58 | 51, -1.07 |
| 116.3 | Bu | 4, -0.18 | 59, -0.74 | 37, -0.84 |
| 118.1 | Ag | 3, -0.10 | 67, -0.84 | 31, -0.71 |
| 118.4 | Bg | 3, -0.14 | 87, -1.10 | 10, -0.22 |
| 123.0 | Au | 2, -0.10 | 61, -0.82 | 36, -0.88 |
| 128.9 | Bu | 8, -0.34 | 85, -1.18 | 7, -0.17 |
| 130.0 | Bg | 3, -0.13 | 90, -1.26 | 7, -0.21 |
| 132.7 | Ag | 4, -0.19 | 51, -0.72 | 45, -1.10 |
| 133.0 | Bu | 7, -0.31 | 69, -0.99 | 24, -0.63 |
| 133.1 | Bg | 2, -0.09 | 90, -1.30 | 8, -0.30 |
| 135.1 | Au | 3, -0.16 | 56, -0.81 | 40, -1.02 |
| 138.4 | Bg | 0, 0.00 | 11, -0.14 | 89, -2.20 |
| 143.6 | Bu | 6, -0.31 | 55, -0.85 | 39, -1.19 |
| 145.7 | Au | 8, -0.38 | 61, -0.95 | 31, -0.85 |
| 147.5 | Bu | 1, -0.06 | 8, -0.11 | 90, -2.37 |
| 150.8 | Ag | 5, -0.24 | 67, -1.11 | 28, -0.89 |
| 155.1 | Bg | 3, -0.14 | 96, -1.60 | 1, -0.04 |
| 160.3 | Au | 0, 0.00 | 88, -1.50 | 12, -0.35 |
| 161.6 | Ag | 5, -0.29 | 63, -1.11 | 32, -1.09 |
| 165.5 | Bg | 4, -0.21 | 77, -1.35 | 20, -0.60 |
| 166.8 | Ag | 2, -0.12 | 26, -0.43 | 72, -2.12 |
| 168.3 | Au | 0, -0.02 | 86, -1.54 | 14, -0.42 |
| 170.7 | Bg | 1, -0.05 | 66, -1.21 | 33, -1.04 |
| 174.2 | Bu | 1, -0.04 | 38, -0.72 | 61, -2.08 |
| 175.8 | Au | 1, -0.03 | 53, -0.98 | 47, -1.53 |
| 184.4 | Ag | 11, -0.68 | 22, -0.44 | 67, -2.36 |
| 185.1 | Bu | 3, -0.18 | 50, -0.99 | 48, -1.69 |
| 187.5 | Bu | 4, -0.25 | 44, -0.87 | 52, -1.78 |
| 192.0 | Ag | 10, -0.63 | 28, -0.55 | 63, -2.21 |
| 195.1 | Bg | 11, -0.72 | 86, -1.81 | 3, -0.19 |
| 199.0 | Bu | 14, -0.97 | 30, -0.62 | 56, -2.09 |
| 200.2 | Bg | 10, -0.64 | 34, -0.71 | 57, -2.07 |
| 212.3 | Ag | 2, -0.12 | 31, -0.71 | 67, -2.67 |
| 217.5 | Ag | 6, -0.47 | 38, -0.89 | 55, -2.26 |
| 218.2 | Bu | 3, -0.19 | 66, -1.52 | 32, -1.27 |
| 219.8 | Au | 3, -0.24 | 37, -0.85 | 60, -2.49 |
| 228.9 | Bu | 1, -0.08 | 42, -1.02 | 57, -2.46 |
| 231.7 | Ag | 3, -0.22 | 32, -0.78 | 65, -2.84 |
| 273.3 | Bu | 85, -7.38 | 10, -0.29 | 5, -0.27 |
| 276.3 | Au | 71, -6.27 | 27, -0.79 | 2, -0.09 |
| 285.9 | Bg | 71, -6.38 | 24, -0.73 | 5, -0.28 |
| 298.7 | Bg | 81, -7.66 | 16, -0.51 | 3, -0.16 |
| 303.5 | Ag | 78, -7.56 | 17, -0.56 | 4, -0.25 |
| 307.6 | Bu | 85, -8.30 | 13, -0.42 | 3, -0.15 |
| 308.9 | Au | 90, -8.87 | 7, -0.24 | 3, -0.15 |
| 311.3 | Bu | 73, -7.23 | 18, -0.60 | 8, -0.48 |
| 319.2 | Ag | 78, -7.92 | 11, -0.38 | 11, -0.64 |
| 329.5 | Ag | 84, -8.82 | 9, -0.32 | 6, -0.38 |
| 334.8 | Bu | 81, -8.59 | 11, -0.38 | 8, -0.51 |
| 344.7 | Ag | 89, -9.74 | 6, -0.20 | 6, -0.36 |

For a small change of mass, or a mode that the element dominates, and unless the mode mixes with a near one of its own symmetry, a shift is close to ω[√(1 − s(1 − m/m′)) − 1], where m and m′ are the two masses and s is the element's share of the kinetic energy. That is exact for a diatomic molecule, and for any mode to first order in the change of mass. For the mode at 345 cm⁻¹ (Ag) with ³⁰Si that is 344.7 × [√(1 − 0.887 × 0.0630) − 1] = -9.77 cm⁻¹, against -9.74 from the whole matrix. The shifts are harmonic, and leave out the change of volume and the disorder of a mixture of isotopes.

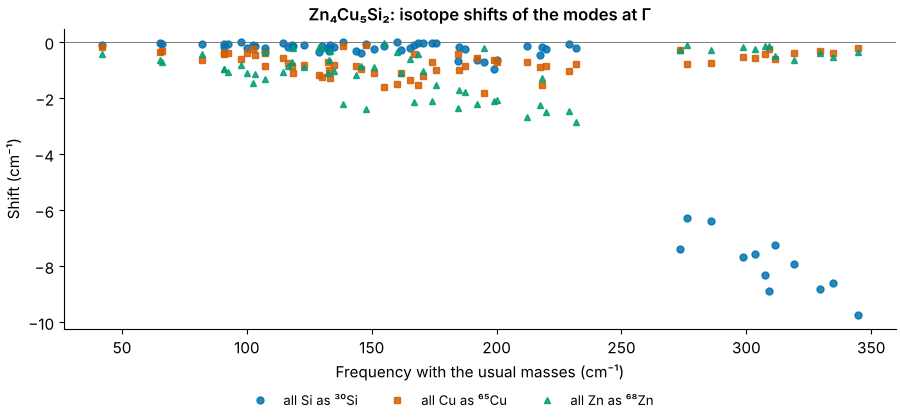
How far each real mode at Γ of polymorph F1 of Zn4Cu5Si2 moves when all atoms of one element are given another isotope's mass.
